# Phonon polaritons: Mg5Zn8Sn5O4F28, polymorph F1

The nominal charges in Mg5Zn8Sn5O4F28 are Mg +2, Zn +2, Sn +2, O -2 and F -1.

The state of this polymorph that was run is F1-1.

The modes are from r²SCAN+rVV10, and the response to a field from r²SCAN, in our DFT code.

Light and a polar vibration of the same frequency mix into a phonon polariton. Its wave vector is k = 2πν√ε(ν), where ε(ν) is ε∞ plus each mode's S/(ν₀² − ν²). The strengths S follow from the Born charges and the modes, and are printed in the log of the infrared spectrum.

With ε∞ of 2.870, 2.868 and 2.997 along x, y and z, and without damping, these give the following. A dash marks a negative permittivity, at which no wave travels. Only the diagonal is used, which is approximate in a crystal of this low symmetry.

| cm⁻¹ | ε xx | ε yy | ε zz | k/2π along x, y, z's fields (cm⁻¹) |
| --- | --- | --- | --- | --- |
| 10.4 | 10.18 | 10.55 | 12.87 | 33 34 37 |
| 20.4 | 10.38 | 10.74 | 13.22 | 66 67 74 |
| 30.4 | 10.78 | 11.13 | 14.07 | 100 101 114 |
| 40.4 | 12.04 | 12.10 | 18.74 | 140 141 175 |
| 50.4 | 24.99 | 40.32 | 49.30 | 252 320 354 |
| 60.4 | 13.68 | 12.75 | 19.10 | 223 216 264 |
| 70.4 | 14.16 | 13.29 | 13.65 | 265 257 260 |
| 80.4 | 11.75 | 18.59 | 13.93 | 276 347 300 |
| 90.4 | -5.25 | 0.62 | -85.65 | – 71 – |
| 100.4 | 13.05 | 11.65 | 13.47 | 363 343 368 |
| 110.4 | -20.51 | 7.67 | 9.97 | – 306 349 |
| 120.4 | 19.14 | 28.11 | 27.86 | 527 638 636 |
| 130.4 | 7.38 | 14.01 | -42.11 | 354 488 – |
| 140.4 | 6.12 | 127.29 | 9.14 | 347 1584 425 |
| 150.4 | 10.53 | 7.05 | -0.94 | 488 399 – |
| 160.4 | 2.51 | -54.20 | -34.73 | 254 – – |
| 170.4 | 0.75 | 14.45 | 1.93 | 148 648 236 |
| 180.4 | -25.28 | -5.89 | -44.38 | – – – |
| 190.4 | -13.49 | -21.58 | 0.17 | – – 78 |
| 200.4 | 2.76 | 24.35 | 1.56 | 333 989 251 |
| 210.4 | -99.71 | -7.04 | 9.19 | – – 638 |
| 220.4 | 6.75 | 4.39 | -6.84 | 573 462 – |
| 230.4 | -0.02 | -1.01 | -0.90 | – – – |
| 240.4 | 2.11 | 0.81 | 7.08 | 349 217 640 |
| 250.4 | -5.81 | 0.58 | 4.52 | – 191 533 |
| 260.4 | 3.61 | 4.93 | 8.84 | 495 578 774 |
| 270.4 | 5.44 | 10.16 | 11.69 | 631 862 925 |
| 280.4 | 1.76 | 5.28 | 10.99 | 372 644 929 |
| 290.4 | -4.31 | -16.74 | -2.01 | – – – |
| 300.4 | -0.96 | 2.99 | 1.69 | – 520 390 |
| 310.4 | 5.76 | 84.11 | 46.66 | 745 2847 2120 |
| 320.4 | 1.98 | -3.62 | -4.99 | 451 – – |
| 330.4 | 3.31 | 1.22 | -0.73 | 601 364 – |
| 340.4 | -0.25 | 2.38 | -2.98 | – 525 – |
| 350.4 | 23.32 | 39.23 | 9.06 | 1692 2195 1055 |
| 360.4 | 4.50 | 1.99 | 34.27 | 765 509 2110 |
| 370.4 | 14.73 | 4.10 | 5.01 | 1422 750 829 |
| 380.4 | 3.61 | 2.94 | -6.89 | 722 652 – |
| 390.4 | 3.95 | 5.29 | -0.07 | 776 898 – |
| 400.4 | 1.01 | 7.57 | -3.43 | 403 1101 – |
| 410.4 | 0.37 | -88.70 | -10.10 | 251 – – |
| 420.4 | 8.16 | 9.44 | 7.62 | 1201 1292 1160 |
| 430.4 | 155.89 | 6.13 | 2.71 | 5374 1066 708 |
| 440.4 | -2.44 | -15.56 | -1.03 | – – – |
| 450.4 | 0.46 | 2.08 | -1.21 | 307 649 – |
| 460.4 | 19.07 | -5.67 | 0.54 | 2011 – 340 |
| 470.4 | -8.42 | -1.66 | -2.62 | – – – |
| 480.4 | -2.14 | -0.48 | 0.29 | – – 261 |
| 490.4 | -0.01 | 1.58 | 2.07 | – 617 705 |
| 500.4 | 6.85 | 12.31 | 10.28 | 1310 1756 1605 |
| 510.4 | -1.34 | -5.30 | -6.03 | – – – |
| 520.4 | 8.24 | -5.85 | 0.62 | 1494 – 410 |
| 530.4 | 8.02 | -3.64 | 41.93 | 1502 – 3434 |
| 540.4 | -3.93 | -1.18 | -0.73 | – – – |
| 550.4 | -2.39 | -0.49 | -0.13 | – – – |
| 560.4 | -0.31 | -0.01 | 0.39 | – – 351 |
| 570.4 | 2.89 | 0.52 | 1.16 | 969 411 615 |
| 580.4 | -0.31 | 0.53 | 0.73 | – 423 498 |
| 590.4 | 0.83 | 1.76 | 2.11 | 537 784 858 |
| 600.4 | -0.36 | 0.57 | 0.82 | – 453 544 |
| 610.4 | 0.45 | 0.85 | 1.06 | 409 564 629 |
| 620.4 | 0.73 | 1.01 | 1.20 | 530 624 680 |
| 630.4 | 0.92 | 1.13 | 1.31 | 605 671 723 |
| 640.4 | 1.07 | 1.24 | 1.41 | 662 712 760 |
| 650.4 | 1.19 | 1.33 | 1.49 | 710 749 794 |
| 660.4 | 1.30 | 1.41 | 1.56 | 752 784 826 |
| 670.4 | 1.39 | 1.48 | 1.63 | 789 816 856 |
| 680.4 | 1.47 | 1.55 | 1.69 | 824 846 885 |
| 690.4 | 1.54 | 1.61 | 1.75 | 857 875 913 |
| 700.4 | 1.60 | 1.66 | 1.80 | 887 903 940 |
| 710.4 | 1.66 | 1.71 | 1.85 | 916 930 966 |
| 720.4 | 1.72 | 1.76 | 1.89 | 944 956 991 |
| 730.4 | 1.77 | 1.80 | 1.93 | 971 981 1016 |
| 740.4 | 1.81 | 1.85 | 1.97 | 997 1006 1040 |
| 750.4 | 1.86 | 1.88 | 2.01 | 1023 1030 1063 |

Where some of the whole tensor's principal values are negative and others positive the crystal is hyperbolic, and guides light on cones. These are the ranges over which the number of negative values stays the same, leaving out those narrower than 3 cm⁻¹:

| From (cm⁻¹) | To (cm⁻¹) | Signs |
| --- | --- | --- |
| 148 | 151 | one principal value negative |
| 183 | 187 | one principal value negative |
| 202 | 206 | one principal value negative |
| 211 | 218 | one principal value negative |
| 266 | 269 | one principal value negative |
| 278 | 283 | one principal value negative |
| 298 | 303 | one principal value negative |
| 304 | 308 | one principal value negative |
| 321 | 324 | one principal value negative |
| 329 | 332 | one principal value negative |
| 335 | 339 | one principal value negative |
| 366 | 377 | one principal value negative |
| 377 | 382 | one principal value negative |
| 382 | 386 | one principal value negative |
| 400 | 403 | one principal value negative |
| 406 | 410 | one principal value negative |
| 416 | 419 | one principal value negative |
| 422 | 428 | one principal value negative |
| 432 | 435 | one principal value negative |
| 439 | 443 | two negative |
| 444 | 448 | two negative |
| 449 | 452 | one principal value negative |
| 453 | 457 | two negative |
| 473 | 483 | two negative |
| 484 | 492 | two negative |
| 492 | 497 | one principal value negative |
| 498 | 501 | one principal value negative |
| 502 | 506 | one principal value negative |
| 511 | 518 | one principal value negative |
| 521 | 526 | two negative |
| 531 | 534 | two negative |
| 534 | 543 | all three negative |
| 543 | 547 | two negative |
| 550 | 561 | two negative |
| 561 | 565 | one principal value negative |
| 572 | 584 | one principal value negative |
| 591 | 594 | one principal value negative |
| 596 | 604 | one principal value negative |

A flat face binds a surface polariton near where ε rises through −1, and a small sphere resonates where it rises through −2. Taking each axis as if it were isotropic, and leaving out crossings that lie within 1 cm⁻¹ of a mode with strength along that axis:

| Axis | ε = −1 (cm⁻¹) | ε = −2 (cm⁻¹) |
| --- | --- | --- |
| x | 112, 182, 192, 208, 216, 252, 256, 265, 267, 277, 279, 300, 304, 340, 355, 374, 387, 399, 407, 434, 441, 446, 449, 471, 482, 488, 504, 511, 524, 545, 555, 577, 599 | 112, 182, 191, 208, 216, 251, 256, 264, 267, 277, 300, 304, 313, 340, 354, 373, 399, 407, 434, 441, 446, 449, 464, 471, 481, 487, 504, 510, 523, 544, 551, 575, 598 |
| y | 86, 117, 149, 157, 166, 182, 192, 203, 208, 219, 296, 304, 321, 337, 357, 378, 416, 424, 443, 450, 471, 478, 504, 513, 526, 542 | 86, 117, 149, 157, 181, 192, 208, 219, 224, 248, 295, 321, 337, 356, 378, 416, 423, 442, 450, 466, 470, 475, 504, 512, 525, 535 |
| z | 92, 150, 156, 167, 177, 182, 203, 268, 273, 285, 290, 294, 300, 306, 309, 313, 323, 330, 341, 369, 390, 412, 415, 424, 433, 440, 451, 471, 476, 504, 516, 519, 523, 538 | 92, 150, 167, 177, 182, 203, 268, 273, 285, 290, 294, 300, 306, 309, 313, 322, 341, 369, 381, 389, 402, 412, 424, 432, 440, 449, 471, 475, 504, 514, 535 |

With a break of under 0.5 cm⁻¹ taken as none, the widest band in which ε is under −1 is 533.8–545.0 cm⁻¹ along x, 528.7–542.2 cm⁻¹ along y and 507.1–516.1 cm⁻¹ along z. Such a band can end within 1 cm⁻¹ of a mode, and so at a crossing that the table leaves out.

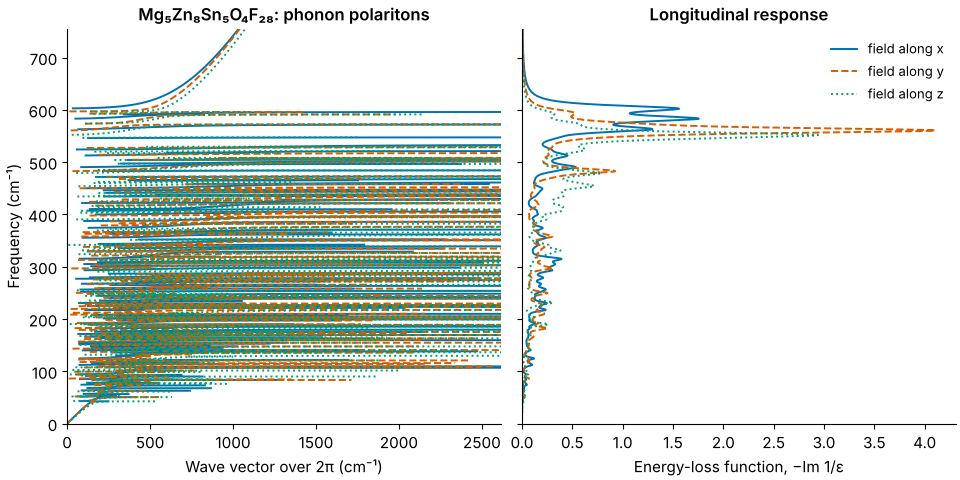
Left: the dispersion of light in polymorph F1 of Mg5Zn8Sn5O4F28, without damping, for a field along each Cartesian axis. No wave travels where a curve is missing. Right: the energy-loss function with the assumed widths, which peaks at the longitudinal frequencies.

The widest ranges over which it is hyperbolic without a break, on a grid with steps of 0.13 cm⁻¹, are 428–501, 298–324 and 395–419 cm⁻¹.
